# Growing a film: the amorphous limit and substrates: Yb2Os3S8O24, polymorph S10

The nominal charges in Yb2Os3S8O24 are Yb +2, Os +4, S +4 and O -2.

Five copies of S1, of 111 atoms each, were melted in the learned potential at 3200 K, which is superheated and no melting point, and held there for 8 ps. Each liquid was relaxed as it stood, and also cooled from 2400 to 640 K at 55 K/ps and then relaxed.

To melt it, the crystal was expanded and heated in steps. The slowest element's mean square displacement in each step, as the median of the five, and then in each held liquid over its second half:
```
1200 K  0.18 Å²
1600 K  0.61 Å²
2000 K  1.95 Å²
2500 K  2.80 Å²
3200 K  8.75 Å²
in the liquids: 13.2 14.6 20.7 10.5 13.5 Å²
```

Energies in meV/atom at 0 K. Strongest Bragg peak (S1 has 0.58; above 0.5 not counted as a glass). Share of the nominal anions bonded to another one.
```
melt  quench   E - E(S1)  V/V(S1)  Bragg peak  paired anions
   1  at once     +200.3     1.19        0.11           0.00
   2  at once     +202.2     1.26        0.12           0.00
   3  at once     +256.5     1.24        0.13           0.00
   4  at once     +205.1     1.24        0.12           0.00
   5  at once     +187.1     1.25        0.14           0.00
   1  cooled      +115.5     1.25        0.13           0.00
   2  cooled      +162.9     1.25        0.12           0.00
   3  cooled      +188.3     1.25        0.13           0.00
   4  cooled      +128.8     1.27        0.11           0.00
   5  cooled      +143.9     1.26        0.12           0.00
at once: 5 glasses, lowest +187.1, mean +210.2, standard deviation 26.8
cooled: 5 glasses, lowest +115.5, mean +147.9, standard deviation 28.7
```

The samples are small and were cooled in picoseconds, so a real amorphous film would lie lower, and the limit is an upper bound. The standard deviation is between melts, and leaves out the error of the potential. Only lattices were compared, with nothing calculated of the interface or of reactions at it. Matches in large cells often arise by chance. The potential's own check rates its energies of these glasses as unusually uncertain.

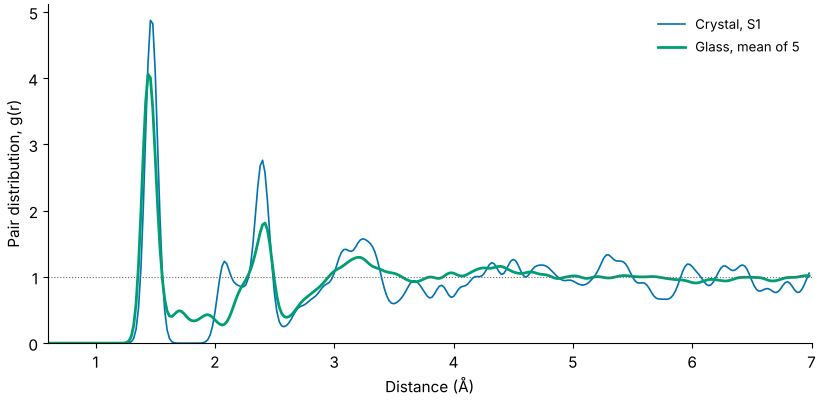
The pair distribution of all atoms in S1 and in the cooled glasses, broadened by 0.05 Å.

Each close polymorph's matches follow. Planes are indexed in the conventional cell on the first line, and a positive strain stretches the film.

```
S10: P1, a b c 7.953 8.300 8.511, angles 107.3 94.8 103.8, from DFT
substrate  face        film plane  cells, film:substrate  area (Å²)  film's strains (%)
AlN        (0 0 0 1)   (1 0 -1)                     1:10       83.3  +0.52 -2.43
Pt         (1 1 1)     (1 -1 0)                     1:12       80.2  +1.67 -2.69
substrates that match: 2 of 29
```

```
S4: P1, a b c 7.918 8.313 8.525, angles 107.2 94.2 104.3, from DFT
substrate  face        film plane  cells, film:substrate  area (Å²)  film's strains (%)
Pt         (1 1 1)     (1 -1 0)                     1:12       80.2  +1.66 -2.49
AlN        (0 0 0 1)   (1 0 -1)                     1:10       83.3  +0.11 -2.54
substrates that match: 2 of 29
```

```
S1: P-1, a b c 6.962 7.728 9.943, angles 102.6 96.5 106.4, from DFT
substrate  face        film plane  cells, film:substrate  area (Å²)  film's strains (%)
CaF2       (1 1 0)     (1 0 -1)                      1:4       82.9  +1.76 -1.53
Si         (1 1 0)     (1 0 -1)                      1:4       83.5  +2.17 -1.14
GaP        (1 1 0)     (1 0 -1)                      1:4       83.7  +2.25 -1.05
Cu         (1 1 1)     (1 0 -1)                     1:15       82.4  +2.23 -2.60
BaF2       (1 1 1)     (1 0 -1)                      1:5       82.3  +2.21 -2.62
LiF        (0 0 1)     (1 -1 0)                     1:11       87.0  +2.81 +0.50
substrates that match: 6 of 29
```

```
S8: P1, a b c 8.142 8.192 8.804, angles 109.1 93.5 104.2, from DFT
substrate  face        film plane  cells, film:substrate  area (Å²)  film's strains (%)
Pt         (1 1 1)     (0 1 -1)                     1:12       80.2  +2.77 +0.47
substrates that match: 1 of 29
```

```
S5: P1, a b c 8.111 8.414 8.611, angles 97.2 105.7 105.3, from DFT
substrate  face        film plane  cells, film:substrate  area (Å²)  film's strains (%)
ZnO        (0 0 0 1)   (1 0 0)                       1:8       72.3  +1.80 -1.18
AlN        (0 0 0 1)   (0 1 -1)                     1:10       83.3  +1.23 -1.54
SiC        (0 0 0 1)   (0 1 -1)                     1:10       81.8  +0.33 -2.41
Pt         (1 1 1)     (1 0 -1)                     1:12       80.2  +1.98 -2.44
substrates that match: 4 of 29
```

```
S3: P1, a b c 7.265 7.650 10.022, angles 104.1 96.5 107.0, from DFT
substrate  face        film plane  cells, film:substrate  area (Å²)  film's strains (%)
InP        (1 1 1)     (0 1 -1)                      1:5       75.0  +0.39 -2.05
Al2O3      (1 1 -2 0)  (0 0 1)                       2:3      106.6  +2.21 -1.86
Pt         (1 1 1)     (0 0 1)                      2:16      106.9  +2.95 -2.29
substrates that match: 3 of 29
```

```
S12: P1, a b c 7.975 8.334 8.587, angles 106.8 96.8 103.0, from DFT
substrates that match: 0 of 29
```

```
S6: P1, a b c 7.059 7.683 9.700, angles 102.8 91.4 107.0, from DFT
substrate  face        film plane  cells, film:substrate  area (Å²)  film's strains (%)
Ge         (1 1 0)     (0 1 0)                       1:3       67.8  +1.46 -2.34
GaAs       (1 1 0)     (0 1 0)                       1:3       67.7  +1.37 -2.42
KTaO3      (1 1 0)     (0 1 0)                       1:3       67.3  +1.05 -2.74
Al2O3      (0 1 -1 2)  (0 1 -1)                      1:3       72.9  -0.36 -2.86
TiO2       (1 1 0)     (0 1 -1)                      1:4       76.5  +2.14 -0.57
SrTiO3     (1 1 0)     (1 0 -1)                      1:4       85.9  +2.46 -1.48
substrates that match: 12 of 29, the first 6 shown
```

Those substrates' conventional cells, in Å, as relaxed in r²SCAN+rVV10:
```
AlN      P6_3mc    3.101 3.101 4.969
Pt       Fm-3m     3.929 3.929 3.929
CaF2     Fm-3m     5.413 5.413 5.413
Si       Fd-3m     5.434 5.434 5.434
GaP      F-43m     5.439 5.439 5.439
Cu       Fm-3m     3.561 3.561 3.561
BaF2     Fm-3m     6.166 6.166 6.166
LiF      Fm-3m     3.977 3.977 3.977
ZnO      P6_3mc    3.231 3.231 5.201
SiC      P6_3mc    3.074 3.074 10.063
InP      F-43m     5.887 5.887 5.887
Al2O3    R-3c      4.750 4.750 12.962
Ge       Fd-3m     5.654 5.654 5.654
GaAs     F-43m     5.649 5.649 5.649
KTaO3    Pm-3m     3.982 3.982 3.982
TiO2     P4_2/mnm  4.583 4.583 2.951
SrTiO3   Pm-3m     3.897 3.897 3.897
```
